# The orderings of MgTiH2N on framework F1

The nominal charges in MgTiH2N are Mg +2, Ti +3, H -1 and N -3. This lists ways in which its elements can be arranged on one framework, each relaxed, atoms and cell together. These energies come from a learned interatomic potential, not from DFT, and are for static structures at zero pressure.

Framework F1 was taken from state S5. In its cell of 30 atoms, Mg and Ti share sites, which gives 924 arrangements. With the shared sites taken as alike it has space group R3m, and 6 symmetry operations map the cell on itself. Symmetry leaves 924 distinct ones, and all were relaxed. In 150 the atoms left the framework as they relaxed.

The mean cell, in Å and degrees: a 3.047, b 3.047, c 33.289, α 87.4, β 87.4, γ 60.0
Its other atoms, in fractional coordinates:
H 0.478 0.800 0.175
H 0.157 0.479 0.137
H 0.838 0.160 0.095
H 0.518 0.840 0.053
H 0.031 0.352 0.513
H 0.712 0.033 0.472
H 0.060 0.382 0.426
H 0.410 0.733 0.376
H 0.586 0.907 0.851
H 0.613 0.934 0.769
H 0.265 0.586 0.813
H 0.962 0.283 0.721
N 0.791 0.114 0.234
N 0.098 0.421 0.312
N 0.342 0.663 0.580
N 0.649 0.970 0.658
N 0.899 0.220 0.913
N 0.206 0.528 0.989
The shared sites:
1 0.445 0.767 0.274
2 0.861 0.183 0.025
3 0.498 0.820 0.115
4 0.136 0.458 0.200
5 0.996 0.317 0.618
6 0.753 0.076 0.347
7 0.384 0.706 0.453
8 0.687 0.008 0.547
9 0.552 0.873 0.952
10 0.305 0.626 0.691
11 0.940 0.260 0.789
12 0.243 0.564 0.879

Each line gives the elements on the shared sites in that order, the space group before relaxing if it isn't P1, the number of arrangements that symmetry makes the same as this one, the relaxed volume in Å³/atom, and the energy in meV per atom above the lowest state of MgTiH2N that the search found. These are the 100 lowest of the 924, in no order.

Ti Mg Mg Mg Ti Mg Mg Ti Ti Ti Mg Ti, R3m, ×1, 9.50, +24.6
Ti Mg Ti Mg Ti Ti Mg Mg Ti Ti Mg Mg, R3m, ×1, 9.77, +50.0
Ti Ti Ti Mg Ti Ti Mg Mg Mg Mg Mg Ti, R3m, ×1, 9.31, +50.7
Ti Ti Mg Mg Mg Mg Mg Ti Ti Ti Mg Ti, R3m, ×1, 9.15, +50.3
Ti Ti Mg Mg Ti Ti Mg Ti Ti Mg Mg Mg, R3m, ×1, 9.52, +19.7
Ti Ti Ti Mg Ti Mg Mg Mg Ti Mg Mg Ti, R3m, ×1, 9.21, +18.9
Ti Mg Ti Ti Ti Ti Mg Mg Ti Mg Mg Mg, R3m, ×1, 9.68, +36.3
Ti Mg Mg Ti Ti Mg Mg Ti Ti Mg Mg Ti, R3m, ×1, 8.98, +2.0
Ti Mg Ti Mg Ti Mg Ti Mg Ti Mg Mg Ti, R3m, ×1, 8.92, +45.1
Ti Mg Mg Mg Ti Mg Mg Ti Ti Mg Ti Ti, R3m, ×1, 9.14, +25.5, left the framework
Ti Mg Mg Mg Ti Ti Ti Ti Ti Mg Mg Mg, R3m, ×1, 9.55, +32.4, left the framework
Ti Mg Mg Mg Ti Mg Mg Mg Ti Ti Ti Ti, R3m, ×1, 9.56, +32.4, left the framework
Ti Mg Mg Mg Ti Ti Ti Mg Ti Ti Mg Mg, R3m, ×1, 9.97, +56.1
Ti Mg Mg Ti Ti Mg Mg Mg Ti Ti Mg Ti, R3m, ×1, 9.53, +20.5
Mg Mg Mg Ti Ti Ti Mg Ti Ti Mg Mg Ti, R3m, ×1, 9.15, +43.8
Ti Ti Mg Mg Ti Ti Mg Mg Ti Ti Mg Mg, R3m, ×1, 9.93, +35.8
Ti Mg Mg Ti Ti Ti Ti Mg Ti Mg Mg Mg, R3m, ×1, 9.57, +45.6, left the framework
Ti Mg Mg Ti Ti Mg Mg Mg Ti Mg Ti Ti, R3m, ×1, 9.17, +26.8
Ti Ti Mg Mg Ti Ti Mg Mg Ti Mg Ti Mg, R3m, ×1, 9.60, +48.4
Ti Ti Mg Mg Ti Mg Ti Mg Ti Mg Mg Ti, R3m, ×1, 9.15, +37.3
Ti Ti Mg Ti Ti Ti Mg Mg Ti Mg Mg Mg, R3m, ×1, 9.67, +28.8
Ti Mg Ti Mg Ti Ti Mg Ti Ti Mg Mg Mg, R3m, ×1, 9.35, +33.1
Ti Ti Mg Mg Ti Mg Ti Mg Ti Ti Mg Mg, R3m, ×1, 9.61, +49.1
Ti Mg Ti Ti Mg Mg Mg Ti Ti Ti Mg Mg, R3m, ×1, 9.30, +55.7
Ti Mg Mg Ti Ti Mg Mg Mg Ti Ti Ti Mg, R3m, ×1, 9.56, +40.8
Mg Ti Ti Ti Ti Ti Mg Mg Ti Mg Mg Mg, R3m, ×1, 9.66, +50.4
Ti Mg Mg Mg Ti Ti Ti Mg Ti Mg Mg Ti, R3m, ×1, 9.52, +39.6
Ti Mg Ti Mg Ti Mg Ti Ti Ti Mg Mg Mg, R3m, ×1, 8.98, +40.3, left the framework
Ti Ti Mg Ti Ti Mg Mg Mg Mg Ti Mg Ti, R3m, ×1, 9.32, +51.6
Ti Ti Mg Ti Ti Mg Ti Mg Ti Mg Mg Mg, R3m, ×1, 9.33, +36.0, left the framework
Ti Ti Ti Mg Ti Mg Mg Ti Ti Mg Mg Mg, R3m, ×1, 9.20, +14.3
Ti Ti Mg Mg Ti Ti Mg Mg Ti Mg Mg Ti, R3m, ×1, 9.48, +24.7
Ti Mg Mg Ti Ti Mg Mg Ti Ti Ti Mg Mg, R3m, ×1, 9.50, +25.0, left the framework
Ti Ti Mg Mg Ti Mg Mg Ti Mg Mg Ti Ti, R3m, ×1, 8.79, +54.6
Ti Ti Ti Mg Ti Mg Mg Mg Ti Ti Mg Mg, R3m, ×1, 9.68, +31.3
Ti Ti Mg Ti Mg Mg Mg Ti Ti Ti Mg Mg, R3m, ×1, 9.29, +48.6
Ti Mg Mg Mg Ti Mg Mg Ti Ti Ti Ti Mg, R3m, ×1, 9.53, +44.6, left the framework
Ti Ti Mg Ti Ti Mg Mg Ti Mg Mg Mg Ti, R3m, ×1, 8.79, +32.5
Ti Ti Ti Ti Ti Mg Mg Mg Ti Mg Mg Mg, R3m, ×1, 9.59, +15.7
Ti Mg Ti Mg Ti Ti Mg Mg Ti Mg Mg Ti, R3m, ×1, 9.31, +32.6
Ti Mg Ti Ti Ti Mg Ti Mg Ti Mg Mg Mg, R3m, ×1, 9.36, +42.6, left the framework
Ti Mg Mg Ti Ti Mg Mg Ti Ti Mg Ti Mg, R3m, ×1, 9.13, +31.5
Ti Ti Mg Mg Ti Mg Mg Ti Mg Ti Mg Ti, R3m, ×1, 9.19, +54.1
Ti Ti Mg Mg Ti Mg Ti Ti Ti Mg Mg Mg, R3m, ×1, 9.18, +27.1
Ti Ti Ti Mg Ti Mg Mg Mg Ti Mg Ti Mg, R3m, ×1, 9.33, +43.1
Ti Mg Ti Mg Ti Mg Mg Ti Ti Mg Ti Mg, R3m, ×1, 8.97, +45.1
Ti Mg Mg Mg Ti Ti Mg Mg Ti Mg Ti Ti, R3m, ×1, 9.62, +43.0, left the framework
Ti Ti Mg Ti Ti Mg Mg Mg Ti Mg Ti Mg, R3m, ×1, 9.32, +35.8
Ti Mg Mg Ti Ti Ti Mg Mg Ti Mg Mg Ti, R3m, ×1, 9.49, +25.2
Ti Mg Ti Ti Ti Mg Mg Ti Ti Mg Mg Mg, R3m, ×1, 9.19, +13.6
Ti Ti Mg Mg Ti Mg Mg Mg Ti Ti Ti Mg, R3m, ×1, 9.55, +40.4
Ti Ti Ti Mg Mg Mg Mg Ti Ti Ti Mg Mg, R3m, ×1, 9.30, +56.2
Ti Mg Mg Ti Ti Mg Ti Mg Ti Ti Mg Mg, R3m, ×1, 9.62, +49.0, left the framework
Mg Mg Mg Ti Ti Ti Ti Ti Ti Mg Mg Mg, R3m, ×1, 9.22, +53.5, left the framework
Ti Ti Ti Mg Ti Mg Mg Ti Mg Mg Mg Ti, R3m, ×1, 8.80, +33.9
Ti Mg Ti Mg Ti Mg Mg Ti Ti Ti Mg Mg, R3m, ×1, 9.30, +39.0
Ti Mg Mg Mg Ti Ti Mg Mg Ti Ti Mg Ti, R3m, ×1, 9.95, +35.9
Ti Ti Mg Ti Ti Mg Mg Mg Ti Ti Mg Mg, R3m, ×1, 9.66, +24.1
Mg Ti Mg Ti Ti Ti Mg Ti Ti Mg Mg Mg, R3m, ×1, 9.30, +46.3
Ti Ti Mg Ti Ti Mg Mg Ti Ti Mg Mg Mg, R3m, ×1, 9.18, +6.6
Ti Mg Mg Mg Ti Mg Ti Ti Ti Mg Ti Mg, R3m, ×1, 9.27, +55.1, left the framework
Ti Mg Mg Mg Ti Ti Mg Ti Ti Mg Mg Ti, R3m, ×1, 9.49, +19.4
Ti Mg Ti Ti Ti Mg Mg Mg Ti Mg Ti Mg, R3m, ×1, 9.33, +43.2
Ti Mg Mg Ti Ti Mg Ti Ti Ti Mg Mg Mg, R3m, ×1, 9.19, +26.6, left the framework
Ti Ti Ti Mg Ti Mg Mg Mg Mg Ti Mg Ti, R3m, ×1, 9.33, +52.6
Ti Ti Mg Mg Ti Mg Mg Ti Ti Mg Ti Mg, R3m, ×1, 9.15, +31.8
Ti Ti Ti Mg Ti Mg Ti Mg Ti Mg Mg Mg, R3m, ×1, 9.34, +43.7, left the framework
Ti Mg Ti Ti Ti Mg Mg Mg Ti Ti Mg Mg, R3m, ×1, 9.67, +31.5
Ti Ti Mg Mg Ti Mg Ti Ti Mg Mg Mg Ti, R3m, ×1, 8.80, +54.8
Mg Mg Ti Ti Ti Ti Mg Ti Ti Mg Mg Mg, R3m, ×1, 9.35, +49.1
Ti Ti Mg Mg Ti Mg Mg Ti Ti Ti Mg Mg, R3m, ×1, 9.51, +25.2
Ti Mg Mg Mg Ti Mg Ti Ti Ti Ti Mg Mg, R3m, ×1, 9.63, +47.5, left the framework
Ti Mg Ti Mg Ti Mg Mg Mg Ti Ti Ti Mg, R3m, ×1, 9.36, +54.4
Ti Ti Ti Ti Ti Mg Mg Mg Mg Mg Mg Ti, R3m, ×1, 9.21, +35.9
Ti Ti Mg Mg Ti Mg Mg Ti Ti Mg Mg Ti, R3m, ×1, 9.02, +7.8
Ti Ti Ti Mg Ti Ti Mg Mg Ti Mg Mg Mg, R3m, ×1, 9.68, +30.1
Ti Mg Ti Ti Ti Mg Mg Mg Ti Mg Mg Ti, R3m, ×1, 9.19, +13.8
Ti Mg Mg Ti Ti Ti Mg Ti Ti Mg Mg Mg, R3m, ×1, 9.55, +25.8
Ti Mg Ti Mg Ti Ti Ti Mg Ti Mg Mg Mg, R3m, ×1, 9.39, +53.4, left the framework
Ti Mg Mg Mg Ti Ti Mg Ti Ti Mg Ti Mg, R3m, ×1, 9.62, +48.8, left the framework
Ti Mg Ti Mg Ti Mg Mg Mg Ti Mg Ti Ti, R3m, ×1, 8.97, +40.0
Ti Mg Mg Mg Ti Mg Ti Ti Ti Mg Mg Ti, R3m, ×1, 9.13, +25.7, left the framework
Ti Mg Mg Mg Ti Ti Mg Ti Ti Ti Mg Mg, R3m, ×1, 9.97, +41.3
Ti Mg Ti Mg Ti Mg Mg Mg Ti Ti Mg Ti, R3m, ×1, 9.33, +34.2
Ti Mg Mg Mg Mg Mg Mg Ti Ti Ti Ti Ti, R3m, ×1, 9.18, +53.5, left the framework
Mg Ti Mg Ti Ti Ti Mg Mg Ti Mg Mg Ti, R3m, ×1, 9.28, +50.8
Ti Mg Mg Ti Mg Mg Mg Ti Ti Ti Mg Ti, R3m, ×1, 9.15, +44.8
Ti Ti Mg Mg Ti Ti Mg Ti Mg Mg Mg Ti, R3m, ×1, 9.15, +48.0
Ti Mg Mg Ti Ti Mg Ti Mg Ti Mg Mg Ti, R3m, ×1, 9.13, +31.5
Ti Mg Mg Ti Ti Ti Mg Mg Ti Mg Ti Mg, R3m, ×1, 9.65, +54.5
Ti Ti Mg Mg Ti Mg Mg Mg Ti Mg Ti Ti, R3m, ×1, 9.18, +31.6
Ti Ti Mg Mg Ti Ti Ti Mg Ti Mg Mg Mg, R3m, ×1, 9.53, +40.1
Ti Ti Mg Ti Ti Mg Mg Mg Ti Mg Mg Ti, R3m, ×1, 9.17, +11.7
Ti Mg Ti Mg Ti Mg Mg Ti Ti Mg Mg Ti, R3m, ×1, 8.80, +15.5
Ti Mg Mg Mg Ti Mg Ti Mg Ti Mg Ti Ti, R3m, ×1, 9.27, +54.8
Ti Ti Mg Ti Ti Ti Mg Mg Mg Mg Mg Ti, R3m, ×1, 9.30, +55.8
Ti Mg Mg Mg Ti Mg Ti Mg Ti Ti Mg Ti, R3m, ×1, 9.62, +48.2
Mg Mg Ti Ti Ti Ti Mg Mg Ti Mg Mg Ti, R3m, ×1, 9.28, +48.5
Ti Mg Mg Ti Ti Ti Mg Mg Ti Ti Mg Mg, R3m, ×1, 9.98, +42.0
Ti Ti Mg Mg Ti Mg Mg Mg Ti Ti Mg Ti, R3m, ×1, 9.54, +25.6

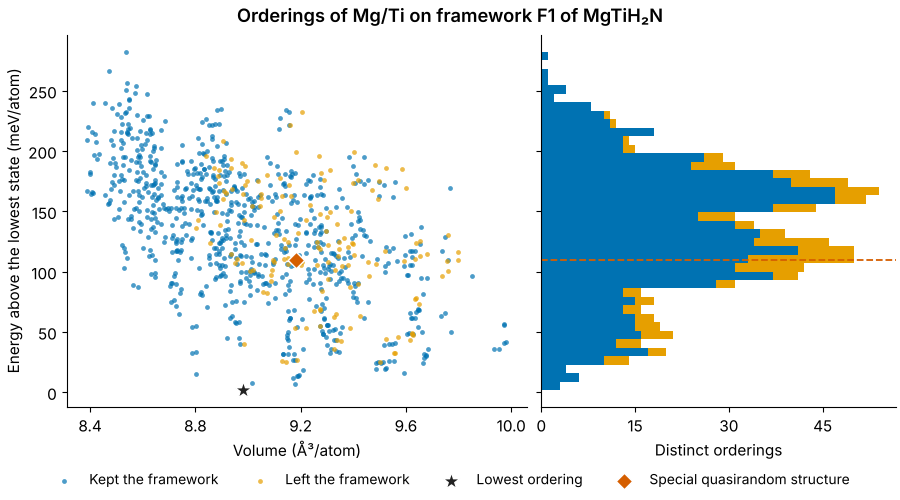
The 924 distinct orderings of Mg/Ti in the 30-atom cell of framework F1 lie from +2.0 to +282.6 meV/atom once relaxed. The special quasirandom structure lies at +109.9. The mean over all arrangements is +132.7. In 150 the atoms left the framework.
